# Thermal conductivity of the lattice: BaSrHgPbO4, polymorph F1

The DFT runs are in VASP (r²SCAN+rVV10).

The nominal charges in BaSrHgPbO4 are Ba +2, Sr +2, Hg +2, Pb +2 and O -2.

The phonons here are calculated in the learned interatomic potential that was used for the structure search.

Phonons carry heat in two ways. Each mode travels as a particle until it is scattered, which gives κ = Σ c·v·v·τ/V from its heat capacity c, group velocity v and lifetime τ. Where branches lie closer together than their widths, heat also passes between them like a wave. That second part, the coherence, comes from the terms of the Green–Kubo formula that join two different branches at one wave vector, each weighted by a Lorentzian of their difference in frequency with the sum of their widths. It is negligible in simple crystals, but its share grows with temperature, and it can dominate in large or soft cells. Both need the modes' widths, and so the cubic part of the energy.

Polymorph F1's values are those of ordering F1-1 (Cm, 8 atoms) alone. It stands for 99% of the weight at 300 K, which is its own and that of any other orderings that weren't calculated and are assigned to it. It is periodic, so disorder among the sites isn't included.

## Polymorph F1

The structure (8 atoms in the primitive cell) is at rest in the potential, and its harmonic constants come from a supercell of 1720 atoms.

### How anharmonic it is

Six supercells were drawn at each temperature from the harmonic phonons' own distribution of displacements, with zero-point motion and without modes under 0.3 THz. The measure is the rms of the force that the harmonic constants miss, over the rms of the whole force. The test's supercell is smaller than the phonons', and has harmonic constants of its own. Perturbation theory is taken here to be rough where that passes 0.4.

| T (K) | All atoms | O | Sr | Ba | Hg | Pb |
| --- | --- | --- | --- | --- | --- | --- |
| 100 | 0.181 | 0.178 | 0.199 | 0.182 | 0.160 | 0.219 |
| 300 | 0.270 | 0.271 | 0.268 | 0.259 | 0.210 | 0.344 |
| 600 | 0.329 | 0.340 | 0.355 | 0.347 | 0.247 | 0.349 |

### Third-order force constants

Each atom of the primitive cell was moved by ±0.03 Å along each axis, together with each atom within 6.05 Å of it, in a supercell of 104 atoms. That took 13,536 supercells. From the force F on a third atom, Φ = −[F(+,+) − F(+,−) − F(−,+) + F(−,−)]/(4h²), where h is the step. The constants were kept for the 9,356 ordered sets of three atoms, the first in the primitive cell, that all lie within that range of one another. They should not depend on the order of the three, and averaging over the orders changed them by 0.55%. They should also sum to zero over any one atom, since moving the whole crystal costs nothing. The cut-off breaks that rule slightly, and restoring it changed them by 0.72%.

### Widths

A mode decays into two others, or merges with one, at a rate given by the golden rule, and its width is that rate over 2π. The sum runs over a mesh of 1200 wave vectors, of which 336 are distinct, with tetrahedra for the conservation of energy. Natural isotopes add a width that doesn't depend on temperature. Widths here are full widths in THz, and a lifetime is τ = 1/(2π × width). These are the optical modes at Γ. The rule fails for a mode that is wider than its frequency, and overstates the isotopes' width in a flat branch. No separate long-range electric term is added to the phonons, so the splitting of longitudinal from transverse optical modes is missing at Γ and rough near it.

| Mode | THz | Width at 100 K | 300 K | 600 K | From isotopes | Lifetime at 300 K (ps) |
| --- | --- | --- | --- | --- | --- | --- |
| 4 | 1.36 | 0.0035 | 0.0125 | 0.0257 | 0.0001 | 12.7 |
| 5 | 1.61 | 0.0032 | 0.0133 | 0.0279 | 0.0003 | 11.7 |
| 6 | 2.02 | 0.0046 | 0.0169 | 0.0347 | 0.0001 | 9.37 |
| 7 | 2.63 | 0.0097 | 0.0391 | 0.0820 | 0.0003 | 4.04 |
| 8 | 2.67 | 0.0072 | 0.0273 | 0.0561 | 0.0003 | 5.78 |
| 9 | 3.02 | 0.0182 | 0.0804 | 0.1684 | 0.0002 | 1.97 |
| 10 | 3.65 | 0.0428 | 0.1717 | 0.3555 | 0.0008 | 0.922 |
| 11 | 4.73 | 0.0376 | 0.1384 | 0.2841 | 0.0002 | 1.15 |
| 12 | 5.28 | 0.0299 | 0.1031 | 0.2103 | 0.0003 | 1.54 |
| 13 | 6.68 | 0.0949 | 0.3144 | 0.6399 | 0.0023 | 0.502 |
| 14 | 7.12 | 0.0761 | 0.3159 | 0.6633 | 0.0004 | 0.503 |
| 15 | 7.16 | 0.0973 | 0.3877 | 0.8318 | 0.0015 | 0.409 |
| 16 | 7.95 | 0.1462 | 0.4506 | 0.9131 | 0.0008 | 0.353 |
| 17 | 8.14 | 0.0562 | 0.1984 | 0.4135 | 0.0014 | 0.797 |
| 18 | 8.56 | 0.1411 | 0.4224 | 0.8636 | 0.0040 | 0.373 |
| 19 | 8.69 | 0.0653 | 0.2087 | 0.4291 | 0.0039 | 0.749 |
| 20 | 10.14 | 0.1789 | 0.4601 | 0.9100 | 0.0002 | 0.346 |
| 21 | 11.30 | 0.1341 | 0.3144 | 0.6128 | 0.0024 | 0.502 |
| 22 | 15.89 | 0.2651 | 0.4785 | 0.8857 | 0.0216 | 0.318 |
| 23 | 17.24 | 0.1208 | 0.2090 | 0.3823 | 0.0321 | 0.660 |
| 24 | 18.65 | 0.1505 | 0.2591 | 0.4713 | 0.0276 | 0.555 |

Over the whole mesh at 300 K, with the branches numbered by frequency and the means weighted by heat capacity:

| Branch | Mean THz | Heat capacity (kJ/(m³ K)) | Mean speed (km/s) | Mean width (THz) | Particle conductivity (mW/(m K)) |
| --- | --- | --- | --- | --- | --- |
| 1 | 1.22 | 89.3 | 0.988 | 0.0136 | 1299.5 |
| 2 | 1.43 | 89.5 | 0.918 | 0.0120 | 749.2 |
| 3 | 1.63 | 89.4 | 0.780 | 0.0146 | 559.6 |
| 4 | 1.83 | 89.4 | 0.669 | 0.0170 | 200.4 |
| 5 | 2.06 | 89.2 | 0.644 | 0.0213 | 129.6 |
| 6 | 2.34 | 89.0 | 0.591 | 0.0235 | 92.7 |
| 7 | 2.72 | 88.6 | 0.548 | 0.0413 | 60.6 |
| 8 | 3.13 | 88.1 | 0.748 | 0.0573 | 75.3 |
| 9 | 3.49 | 87.7 | 0.842 | 0.0814 | 81.5 |
| 10 | 3.86 | 87.2 | 0.763 | 0.0952 | 60.9 |
| 11 | 4.57 | 86.1 | 0.988 | 0.1083 | 55.6 |
| 12 | 5.03 | 85.3 | 0.628 | 0.1237 | 17.4 |
| 13 | 6.73 | 81.8 | 0.531 | 0.3590 | 4.2 |
| 14 | 7.08 | 81.0 | 0.561 | 0.3453 | 5.2 |
| 15 | 7.51 | 79.9 | 0.886 | 0.3059 | 15.9 |
| 16 | 7.99 | 78.7 | 0.926 | 0.2928 | 15.1 |
| 17 | 8.60 | 77.1 | 0.451 | 0.3534 | 2.9 |
| 18 | 8.78 | 76.6 | 0.450 | 0.2974 | 3.5 |
| 19 | 9.48 | 74.6 | 1.105 | 0.4084 | 31.3 |
| 20 | 10.61 | 71.2 | 1.535 | 0.4216 | 28.2 |
| 21 | 11.53 | 68.3 | 1.314 | 0.3844 | 27.7 |
| 22 | 16.06 | 53.4 | 0.778 | 0.4759 | 7.8 |
| 23 | 17.37 | 49.1 | 0.670 | 0.2894 | 5.6 |
| 24 | 18.89 | 44.2 | 0.942 | 0.2375 | 14.4 |

The heat capacity comes to 1.89 MJ/(m³ K), and the last column to 3.54 W/(m K). The mean mode moves at 0.79 km/s and has a width of 0.18 THz, against a mean spacing between branches of 20.01/24 = 0.83 THz. Weighted by the particle conductivity, the median speed is 2.01 km/s, the median lifetime 18 ps and the median mean free path 36 nm.

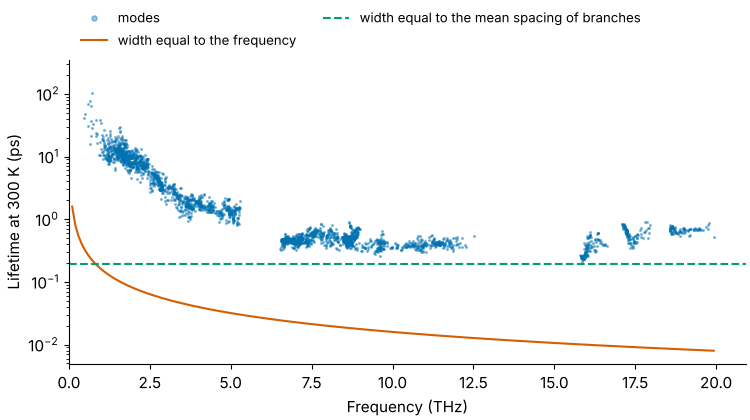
The lifetimes at 300 K of 2,500 modes of F1, picked at random from the mesh's distinct wave vectors. Modes below the dashed line overlap their neighbours, as do some above it where branches crowd. Below the solid line a mode would hardly oscillate, and none of those drawn lies there.

### The conductivity

Conductivities are in W/(m K). x, y and z are the Cartesian axes in which the conventional cell's unit vectors are a = (1.000, 0.000, 0.000), b = (0.000, 1.000, 0.000), c = (−0.366, 0.000, 0.931).

| T (K) | xx | yy | zz | yz | xz | xy | Mean as particles | Mean between branches | Mean in total | Width ÷ frequency, capped at 100%, mean by heat capacity |
| --- | --- | --- | --- | --- | --- | --- | --- | --- | --- | --- |
| 50 | 18.610 | 37.409 | 38.739 | 0.000 | 4.366 | 0.000 | 31.582 | 0.005 | 31.586 | 0.1% |
| 100 | 7.349 | 15.249 | 15.277 | 0.000 | 1.631 | 0.000 | 12.595 | 0.029 | 12.625 | 0.6% |
| 150 | 4.497 | 9.278 | 9.300 | 0.000 | 0.982 | 0.000 | 7.629 | 0.063 | 7.692 | 1.1% |
| 200 | 3.283 | 6.721 | 6.737 | 0.000 | 0.710 | 0.000 | 5.487 | 0.094 | 5.580 | 1.6% |
| 300 | 2.192 | 4.425 | 4.437 | 0.000 | 0.470 | 0.000 | 3.544 | 0.141 | 3.685 | 2.5% |
| 400 | 1.685 | 3.356 | 3.372 | 0.000 | 0.360 | 0.000 | 2.630 | 0.174 | 2.804 | 3.4% |
| 500 | 1.391 | 2.735 | 2.757 | 0.000 | 0.297 | 0.000 | 2.094 | 0.200 | 2.294 | 4.3% |
| 600 | 1.200 | 2.328 | 2.356 | 0.000 | 0.256 | 0.000 | 1.741 | 0.220 | 1.961 | 5.1% |
| 750 | 1.012 | 1.928 | 1.963 | 0.000 | 0.216 | 0.000 | 1.390 | 0.244 | 1.634 | 6.5% |
| 900 | 0.890 | 1.664 | 1.705 | 0.000 | 0.189 | 0.000 | 1.158 | 0.262 | 1.420 | 7.8% |

At 300 K the principal values are 2.10, 4.42 and 4.53, and the terms between branches give 4% of the mean. From 300 to 600 K the mean goes as T to the power −0.91, where particles with a classical heat capacity would give −1. The value at 50 K hangs on few modes, and is the least sure.

With the heat capacity C, the mean conductivity gives the diffusivity κ/C, which sets how fast a change of temperature spreads, and the effusivity √(κC), which sets how much heat a surface takes up.

| T (K) | κ (W/(m K)) | C (MJ/(m³ K)) | Diffusivity (mm²/s) | Effusivity (W √s/(m² K)) |
| --- | --- | --- | --- | --- |
| 100 | 12.6 | 1.16 | 10.9 | 3830 |
| 300 | 3.68 | 1.89 | 1.94 | 2640 |
| 600 | 1.96 | 2.08 | 0.942 | 2020 |

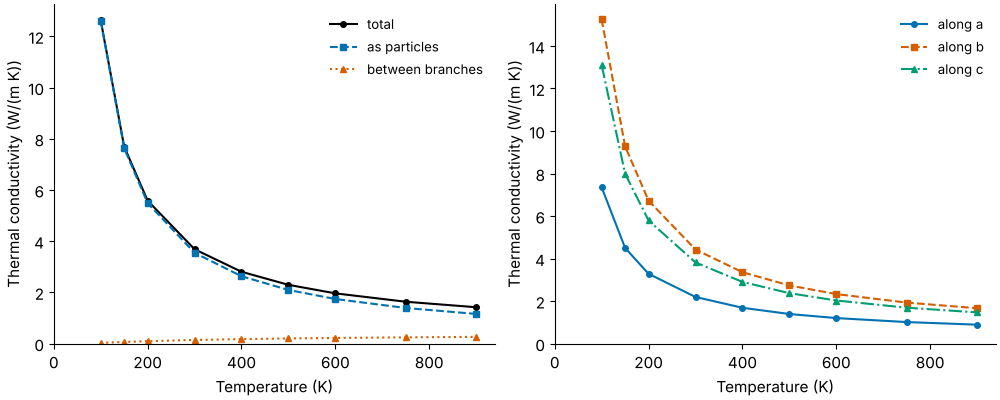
The lattice's thermal conductivity of F1 (on a mesh, with Lorentzian lines), as the mean over directions with its two parts (left), and in total along the conventional cell's axes (right).

### Which phonons carry it

| Frequency (THz) | Particle conductivity at 300 K (mW/(m K)) |
| --- | --- |
| 0.00 to 1.00 | 1748.8 |
| 1.00 to 1.99 | 1116.0 |
| 1.99 to 2.99 | 269.9 |
| 2.99 to 3.99 | 162.2 |
| 3.99 to 4.98 | 74.9 |
| 4.98 to 5.98 | 10.5 |
| 5.98 to 6.98 | 5.3 |
| 6.98 to 7.97 | 26.9 |
| 7.97 to 8.97 | 16.4 |
| 8.97 to 9.97 | 29.6 |
| 9.97 to 10.96 | 26.4 |
| 10.96 to 11.96 | 17.8 |
| 11.96 to 12.95 | 11.7 |
| 12.95 to 13.95 | 0.0 |
| 13.95 to 14.95 | 0.0 |
| 14.95 to 15.94 | 0.4 |
| 15.94 to 16.94 | 7.4 |
| 16.94 to 17.94 | 5.4 |
| 17.94 to 18.93 | 3.5 |
| 18.93 to 19.93 | 11.1 |

| Mean free path up to (nm) | Share of the particle conductivity |
| --- | --- |
| 0.48 | 0.9% |
| 0.96 | 3.1% |
| 1.9 | 5.7% |
| 3.9 | 9.6% |
| 7.7 | 21.7% |
| 15 | 34.6% |
| 31 | 47.5% |
| 62 | 58.9% |
| 124 | 67.7% |
| 247 | 84.6% |

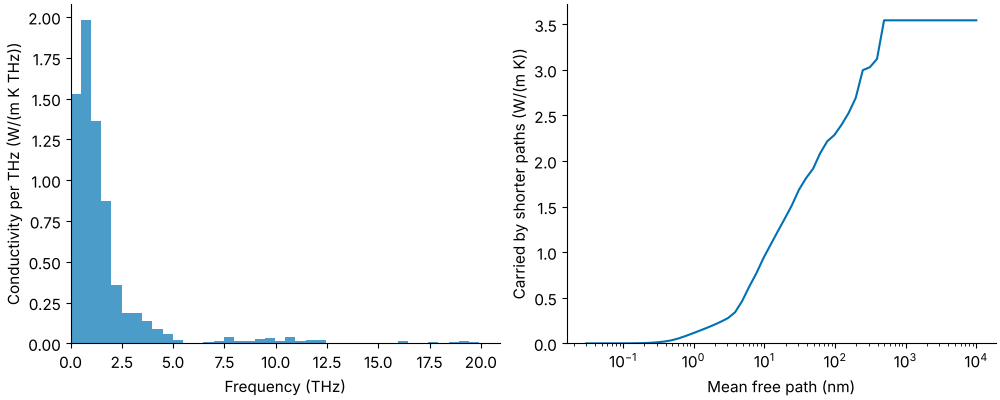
Which phonons of F1 carry the particle part of the conductivity at 300 K, by frequency (left) and accumulated over mean free path (right). Half of it comes from under 1.0 THz, and half from paths shorter than 36 nm.

Walls a distance L apart add a rate of about v/L to each mode. This is the mean conductivity with them, taking the terms between branches as unchanged, beside that of an isotopically pure crystal.

| T (K) | Large crystal | L = 10 nm | L = 30 nm | L = 100 nm | L = 1,000 nm | No isotopes |
| --- | --- | --- | --- | --- | --- | --- |
| 100 | 12.6 | 1.58 | 3.07 | 5.27 | 9.72 | 12.8 |
| 300 | 3.68 | 1.22 | 1.79 | 2.43 | 3.37 | 3.70 |
| 600 | 1.96 | 0.948 | 1.23 | 1.53 | 1.88 | 1.96 |

### Convergence

At 300 K, as means over directions in W/(m K):

| Run | Wave vectors | Range of the constants (Å) | As particles | Between branches | Total |
| --- | --- | --- | --- | --- | --- |
| Main | 1200 | 6.05 | 3.544 | 0.141 | 3.685 |
| Coarser mesh | 576 | 6.05 | 2.989 | 0.152 | 3.140 |
| Coarser mesh and shorter range | 576 | 4.96 | 2.966 | 0.152 | 3.118 |

The bar below also uses the test against r²SCAN+rVV10 that was made for the thermal expansion, in which the potential's harmonic forces were 0.99 times DFT's, and its anharmonic ones 0.98 times.

The runs' differences give an error bar on the mean at 300 K. Where the finer mesh gives more, what a mesh misses is taken to go as its spacing. The particle part goes as the harmonic constants to the power 3.5, over the square of the cubic ones, and the coherence roughly as the root of the harmonic ones. Scaling each set to match DFT's forces gives the last two rows.

| Source | Arithmetic | Change (W/(m K)) |
| --- | --- | --- |
| Mesh, carried on to an endless one | (3.685 − 3.140)/(∛(1200/576) − 1) | 1.966 |
| Range of the constants | 3.118 − 3.140 | −0.022 |
| The potential against DFT, in the particle part | 3.544 × (0.98²/0.99^3.5 − 1) | −0.018 |
| The potential against DFT, in the coherence | 0.141 × (1/√0.99 − 1) | 0.001 |

The root of the sum of their squares is 1.966 W/(m K).

A finite mesh misses the longest sound waves, and relaxation times treat collisions that keep the crystal momentum as if they resisted the flow. Both tend to make the value too low, and leaving out four-phonon scattering and defects makes it too high.

## The polymorph's values

At 300 K the mean is 3.7 ± 2.0 W/(m K). That bar is the mean's alone, and covers the mesh and the range of the third-order constants, and the potential's difference from DFT. It doesn't cover the harmonic supercell's size, four-phonon scattering, the shift of frequencies with temperature or defects, which may matter more.

At 300 K F1 conducts 2.19, 4.42 and 3.82 W/(m K) along its conventional axes a, b and c. Half of its particle part comes from mean free paths under 36 nm, and grains of 30 nm would bring the mean down to 1.79 W/(m K).

In F1 a coarser mesh changes the value at 300 K by −15%, so it isn't converged to better than that. With the force constants interpolated between the supercell's own wave vectors, F1 has imaginary modes down to 0.46i THz, which are left out of any sum that meets them. At q = (0, 0, 1/8) in the conventional cell's reciprocal axes, interpolation gives 0.46i THz, and a supercell that holds that wave vector gives 0.36 THz. So that mode is an artefact of the interpolation. False softness tends to overstate the atoms' thermal motion, and makes other values that hang on the lowest modes less sure. No separate long-range electric term is added to the phonons, so the splitting of longitudinal from transverse optical modes is missing at Γ and rough near it. The values are for a perfect crystal, and assume that the phase survives at each temperature.


